# Infrared spectrum and reflectivity: Cs6KTlZn6Au4Cl24, polymorph F1

The nominal charges in Cs6KTlZn6Au4Cl24 are Cs +1, K +1, Tl +1, Zn +2, Au +1 and Cl -1.

The state of this polymorph that was run is F1-1.

## The lines

A vibration absorbs infrared light if it moves charge. Its dipole p is the sum over the atoms of the Born charge times the mass-weighted eigenvector over the root of the mass. The modes are from r²SCAN+rVV10 and the Born charges from r²SCAN, both in our DFT code. A line's strength, averaged over directions, is 974.88 |p|² in km/mol of cells, with p in e/√amu. For the strongest, at 319 cm⁻¹ (A), that is 974.88 × 0.27518 = 268.3 km/mol, and the cell holds one formula unit.

| cm⁻¹ | µm | Symmetry | Strength (km/mol per formula unit) | Share of all (%) | Share along x, y, z (%) | Kinetic energy and motion |
| --- | --- | --- | --- | --- | --- | --- |
| 16.1 | 619.7 | A | 3.29 | 0.1 | 70 1 29 | Au 43%, Cs 21%, Cl 20% |
| 20.7 | 482.3 | A | 6.10 | 0.2 | 18 63 18 | Cs 40%, Cl 23%, Au 22% |
| 22.8 | 438.0 | A | 2.25 | 0.1 | 56 17 27 | Au 34%, Cl 29%, Cs 26% |
| 24.2 | 413.8 | A | 1.60 | 0.0 | 10 47 43 | Cs 39%, Cl 21%, Au 20% |
| 24.8 | 403.9 | A | 2.01 | 0.1 | 51 0 49 | Au 58%, Cl 24%, Cs 16% |
| 26.0 | 384.6 | A | 2.93 | 0.1 | 30 21 50 | Tl 30%, Cs 29%, Cl 18% |
| 26.8 | 372.7 | A | 1.17 | 0.0 | 45 14 41 | Cs 31%, Au 25%, Cl 23% |
| 27.2 | 367.7 | A | 3.93 | 0.1 | 0 36 64 | Cs 45%, Au 25%, Cl 19% |
| 28.0 | 357.7 | A | 3.52 | 0.1 | 15 14 71 | Cs 39%, Cl 24%, Au 18% |
| 31.0 | 322.1 | A | 6.48 | 0.2 | 75 13 12 | Cs 35%, Au 33%, Cl 21% |
| 32.9 | 304.0 | A | 0.325 | 0.0 | 6 16 78 | Au 35%, Cs 22%, Cl 19% |
| 34.1 | 293.3 | A | 3.07 | 0.1 | 14 39 46 | Cs 38%, Au 26%, Cl 20% |
| 35.0 | 286.0 | A | 4.02 | 0.1 | 18 23 59 | Au 25%, Cl 25%, Tl 22% |
| 35.8 | 279.2 | A | 3.15 | 0.1 | 2 20 78 | Cs 32%, Au 30%, Cl 24% |
| 36.1 | 276.9 | A | 1.45 | 0.0 | 82 1 17 | Cs 39%, Cl 24%, Au 23% |
| 39.1 | 255.9 | A | 0.776 | 0.0 | 67 26 7 | Au 29%, Cs 24%, Tl 17% |
| 40.0 | 250.2 | A | 1.46 | 0.0 | 33 64 2 | Cs 38%, Au 27%, Cl 20% |
| 41.1 | 243.3 | A | 1.91 | 0.1 | 48 32 19 | Cs 48%, Cl 19%, Au 16% |
| 42.9 | 232.8 | A | 2.23 | 0.1 | 29 12 59 | Cs 38%, Cl 24%, Au 24% |
| 44.0 | 227.2 | A | 5.78 | 0.2 | 4 80 16 | Cs 39%, Au 25%, Cl 21% |
| 44.7 | 223.5 | A | 2.04 | 0.1 | 25 42 33 | Cs 36%, Au 25%, Cl 20% |
| 45.3 | 220.7 | A | 2.43 | 0.1 | 15 84 1 | Cs 42%, Cl 22%, Au 21% |
| 46.0 | 217.4 | A | 1.56 | 0.0 | 24 51 25 | Cs 41%, Cl 24% |
| 48.1 | 207.9 | A | 2.69 | 0.1 | 66 13 21 | Cs 42%, Au 31% |
| 48.9 | 204.4 | A | 3.17 | 0.1 | 31 50 19 | Cs 40%, Cl 27%, Zn 18% |
| 49.7 | 201.4 | A | 0.796 | 0.0 | 92 0 8 | Cs 31%, Cl 28%, Au 21% |
| 51.4 | 194.7 | A | 3.39 | 0.1 | 52 45 3 | Cs 35%, Au 25%, Cl 23% |
| 53.2 | 187.9 | A | 0.318 | 0.0 | 11 9 80 | Cs 40%, Au 27%, Cl 15% |
| 54.3 | 184.1 | A | 5.53 | 0.1 | 52 44 4 | Cl 32%, Cs 31%, Au 27% |
| 54.7 | 182.7 | A | 7.29 | 0.2 | 97 2 0 | Cs 32%, Au 22%, Cl 22% |
| 57.3 | 174.6 | A | 5.67 | 0.2 | 41 53 7 | Cs 29%, Cl 27%, Zn 15% |
| 57.9 | 172.8 | A | 10.7 | 0.3 | 44 49 7 | Cl 44%, Cs 26%, Zn 24% |
| 58.9 | 169.8 | A | 9.37 | 0.2 | 38 9 54 | Cl 37%, Cs 29%, Zn 22% |
| 60.2 | 166.1 | A | 6.86 | 0.2 | 2 66 33 | Au 29%, Cl 26%, Zn 21% |
| 61.4 | 162.8 | A | 9.83 | 0.3 | 42 0 58 | Cs 38%, Cl 32%, Au 18% |
| 62.5 | 159.9 | A | 4.13 | 0.1 | 39 0 60 | Cl 37%, Zn 28%, Cs 27% |
| 63.2 | 158.1 | A | 10.9 | 0.3 | 12 0 88 | Cl 45%, Zn 27%, Cs 19% |
| 64.4 | 155.3 | A | 0.481 | 0.0 | 34 58 9 | Cl 33%, Zn 28%, Cs 18% |
| 67.2 | 148.9 | A | 6.61 | 0.2 | 27 0 73 | Cl 45%, Cs 35% |
| 67.9 | 147.2 | A | 15.9 | 0.4 | 12 73 14 | Cs 29%, Cl 26%, Au 23% |
| 71.2 | 140.5 | A | 20.9 | 0.6 | 0 11 88 | Cl 52%, Zn 29%, Cs 16% |
| 71.7 | 139.5 | A | 10.0 | 0.3 | 14 9 77 | Cl 44%, Cs 24%, Zn 18% |
| 72.4 | 138.1 | A | 1.94 | 0.1 | 77 7 16 | Cl 42%, Cs 20%, Zn 19% |
| 75.1 | 133.2 | A | 7.03 | 0.2 | 2 47 51 | Cl 43%, Cs 27%, Zn 25% |
| 77.8 | 128.6 | A | 34.1 | 0.9 | 78 16 7 | Cl 51%, Cs 23%, Zn 17% |
| 79.1 | 126.4 | A | 11.3 | 0.3 | 33 51 16 | Cl 40%, Zn 32%, Cs 21% |
| 80.2 | 124.6 | A | 9.45 | 0.3 | 24 76 0 | Cl 59%, Zn 15% |
| 81.9 | 122.1 | A | 32.8 | 0.9 | 22 9 69 | Cl 60%, Zn 26% |
| 84.0 | 119.1 | A | 14.2 | 0.4 | 8 48 45 | Cl 47%, Zn 32% |
| 85.1 | 117.5 | A | 11.8 | 0.3 | 24 39 36 | Cl 61%, Zn 21% |
| 86.3 | 115.9 | A | 5.43 | 0.1 | 1 12 87 | Cl 67%, Zn 19% |
| 87.4 | 114.4 | A | 7.56 | 0.2 | 52 22 26 | Cl 51%, Zn 23%, Cs 19% |
| 89.8 | 111.3 | A | 10.6 | 0.3 | 55 5 40 | Cl 68% |
| 90.0 | 111.1 | A | 1.01 | 0.0 | 10 65 25 | Cl 58%, Zn 21%, Cs 17% |
| 91.1 | 109.8 | A | 4.38 | 0.1 | 94 1 5 | Cl 68% |
| 92.3 | 108.4 | A | 5.53 | 0.1 | 13 54 33 | Cl 69% |
| 94.7 | 105.6 | A | 3.51 | 0.1 | 59 17 24 | Cl 68% |
| 97.2 | 102.9 | A | 30.6 | 0.8 | 7 10 82 | Cl 58% |
| 98.0 | 102.0 | A | 9.27 | 0.2 | 0 43 57 | Cl 52%, Zn 31% |
| 101.6 | 98.5 | A | 14.2 | 0.4 | 92 7 1 | Cl 79% |
| 102.3 | 97.8 | A | 8.88 | 0.2 | 2 97 0 | Cl 73%, Zn 15% |
| 106.4 | 94.0 | A | 12.7 | 0.3 | 51 1 49 | Cl 88% |
| 107.4 | 93.1 | A | 11.8 | 0.3 | 54 36 10 | Cl 64%, Zn 19% |
| 108.7 | 92.0 | A | 53.0 | 1.4 | 27 59 14 | Cl 85% |
| 109.8 | 91.1 | A | 43.8 | 1.2 | 4 0 96 | Cl 77% |
| 111.0 | 90.1 | A | 6.16 | 0.2 | 65 24 11 | Cl 71%, Zn 22% |
| 112.3 | 89.1 | A | 0.880 | 0.0 | 13 63 23 | Cl 78% |
| 114.0 | 87.7 | A | 111 | 3.0 | 43 41 17 | Cl 83% |
| 115.0 | 87.0 | A | 64.5 | 1.7 | 7 2 91 | Cl 77% |
| 118.1 | 84.7 | A | 38.4 | 1.0 | 0 58 42 | Cl 85% |
| 119.8 | 83.5 | A | 10.6 | 0.3 | 29 71 0 | Cl 80% |
| 121.2 | 82.5 | A | 41.8 | 1.1 | 4 57 39 | Cl 78%, Zn 16% |
| 122.0 | 82.0 | A | 36.7 | 1.0 | 67 22 11 | Cl 74% |
| 125.7 | 79.5 | A | 117 | 3.1 | 6 83 11 | Cl 77% |
| 126.8 | 78.9 | A | 8.83 | 0.2 | 23 56 21 | Cl 76% |
| 128.8 | 77.7 | A | 15.6 | 0.4 | 18 0 82 | Cl 81% |
| 132.7 | 75.4 | A | 64.6 | 1.7 | 56 44 0 | Cl 73% |
| 133.6 | 74.9 | A | 51.2 | 1.4 | 6 0 94 | Cl 83% |
| 136.2 | 73.4 | A | 14.1 | 0.4 | 55 31 14 | Cl 82% |
| 136.8 | 73.1 | A | 44.1 | 1.2 | 20 79 1 | Cl 81% |
| 138.4 | 72.2 | A | 40.9 | 1.1 | 3 71 26 | Cl 82% |
| 140.6 | 71.1 | A | 24.1 | 0.6 | 2 64 34 | Cl 81% |
| 141.3 | 70.8 | A | 33.7 | 0.9 | 23 59 18 | Cl 85% |
| 143.2 | 69.9 | A | 49.8 | 1.3 | 23 20 57 | Cl 85% |
| 146.6 | 68.2 | A | 37.6 | 1.0 | 98 0 2 | Cl 84% |
| 149.4 | 66.9 | A | 15.5 | 0.4 | 15 2 82 | Cl 85% |
| 150.0 | 66.7 | A | 10.9 | 0.3 | 50 2 48 | Cl 88% |
| 151.7 | 65.9 | A | 16.3 | 0.4 | 4 51 45 | Cl 86% |
| 154.2 | 64.9 | A | 38.9 | 1.0 | 0 91 9 | Cl 74%, K 18% |
| 162.0 | 61.7 | A | 56.6 | 1.5 | 73 16 11 | Cl 57%, K 40% |
| 163.2 | 61.3 | A | 43.9 | 1.2 | 70 4 26 | Cl 92% |
| 203.1 | 49.2 | A | 67.8 | 1.8 | 0 100 0 | Cl 79%, Zn 21%; stretches Zn–Cl |
| 223.1 | 44.8 | A | 176 | 4.7 | 10 4 86 | Cl 75%, Zn 25%; stretches Zn–Cl |
| 227.5 | 44.0 | A | 37.8 | 1.0 | 11 1 88 | Cl 79%, Zn 21%; stretches Zn–Cl |
| 235.9 | 42.4 | A | 18.4 | 0.5 | 30 54 16 | Cl 79%, Zn 21%; stretches Zn–Cl |
| 239.6 | 41.7 | A | 106 | 2.8 | 3 76 21 | Cl 75%, Zn 25%; stretches Zn–Cl |
| 243.2 | 41.1 | A | 90.8 | 2.4 | 95 3 2 | Cl 79%, Zn 21%; stretches Zn–Cl |
| 244.7 | 40.9 | A | 20.7 | 0.5 | 41 1 58 | Cl 74%, Zn 25%; stretches Zn–Cl |
| 253.5 | 39.4 | A | 148 | 3.9 | 57 23 20 | Cl 76%, Zn 24%; stretches Zn–Cl |
| 256.5 | 39.0 | A | 180 | 4.8 | 76 4 20 | Cl 79%, Zn 21%; stretches Zn–Cl |
| 264.8 | 37.8 | A | 6.99 | 0.2 | 1 46 54 | Cl 84%; stretches Zn–Cl |
| 271.1 | 36.9 | A | 71.7 | 1.9 | 38 58 4 | Cl 81%, Zn 16%; stretches Zn–Cl |
| 274.5 | 36.4 | A | 42.9 | 1.1 | 9 31 60 | Cl 75%, Zn 24%; stretches Zn–Cl |
| 276.0 | 36.2 | A | 131 | 3.5 | 4 96 0 | Cl 78%, Zn 22%; stretches Zn–Cl |
| 277.5 | 36.0 | A | 9.38 | 0.2 | 0 98 2 | Cl 89%; stretches Zn–Cl |
| 278.3 | 35.9 | A | 30.9 | 0.8 | 71 22 7 | Cl 82%, Zn 17%; stretches Zn–Cl |
| 298.3 | 33.5 | A | 25.4 | 0.7 | 1 96 3 | Cl 87%; stretches Zn–Cl |
| 302.8 | 33.0 | A | 41.3 | 1.1 | 19 81 1 | Cl 83%, Zn 16%; stretches Zn–Cl |
| 304.0 | 32.9 | A | 23.5 | 0.6 | 94 4 2 | Cl 91%; stretches Au–Cl |
| 304.6 | 32.8 | A | 22.7 | 0.6 | 83 17 0 | Cl 80%, Zn 20%; stretches Zn–Cl |
| 307.5 | 32.5 | A | 1.16 | 0.0 | 7 90 3 | Cl 97%; stretches Au–Cl |
| 312.1 | 32.0 | A | 104 | 2.8 | 55 13 32 | Cl 78%, Zn 22%; stretches Zn–Cl |
| 314.2 | 31.8 | A | 54.1 | 1.4 | 0 6 94 | Cl 76%, Zn 23%; stretches Zn–Cl |
| 316.1 | 31.6 | A | 14.9 | 0.4 | 3 63 34 | Cl 73%, Zn 26%; stretches Zn–Cl |
| 318.7 | 31.4 | A | 268 | 7.1 | 3 1 96 | Cl 73%, Zn 25%; stretches Zn–Cl |
| 319.9 | 31.3 | A | 96.5 | 2.6 | 58 41 1 | Cl 81%, Au 18%; stretches Au–Cl |
| 322.5 | 31.0 | A | 90.2 | 2.4 | 44 25 31 | Cl 63%, Zn 36%; stretches Zn–Cl |
| 325.7 | 30.7 | A | 68.0 | 1.8 | 94 1 5 | Cl 64%, Zn 35%; stretches Zn–Cl |
| 329.2 | 30.4 | A | 34.7 | 0.9 | 47 21 32 | Cl 77%, Au 21%; stretches Au–Cl |
| 336.6 | 29.7 | A | 44.5 | 1.2 | 54 0 46 | Cl 75%, Au 21%; stretches Au–Cl |
| 339.1 | 29.5 | A | 76.7 | 2.0 | 3 51 46 | Cl 72%, Zn 24%; stretches Zn–Cl |
| 341.1 | 29.3 | A | 56.0 | 1.5 | 62 35 4 | Cl 76%; stretches Au–Cl |
| 351.0 | 28.5 | A | 65.0 | 1.7 | 51 37 11 | Cl 67%, Zn 32%; stretches Zn–Cl |

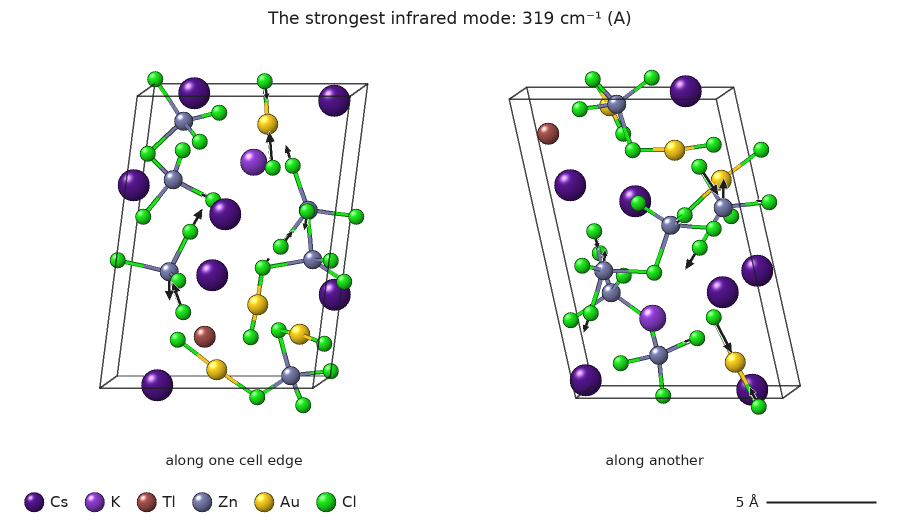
The strongest infrared mode of polymorph F1 of Cs6KTlZn6Au4Cl24, at 319 cm⁻¹ (A). Its kinetic energy and motion: Cl 73%, Zn 25%; stretches Zn–Cl. The arrows give the atoms' displacements, much enlarged and seen along two edges of the cell. Those under 15% of the largest are left out.

## The spectrum

A line's oscillator tensor is S(αβ) = 4π(e²/4πε₀) p(α) p(β)/V, with e²/4πε₀ = 14.400 eV Å and V = 1255.54 Å³, times 521.47² to put it in cm⁻². With ε∞, from the permittivity's run, in the last row:

| cm⁻¹ | S xx | yy | zz | yz | xz | xy |
| --- | --- | --- | --- | --- | --- | --- |
| 16.1 | 93 | 1 | 38 | 7 | -60 | -11 |
| 20.7 | 45 | 155 | 45 | -83 | 45 | -84 |
| 22.8 | 50 | 15 | 25 | -19 | -35 | 28 |
| 24.2 | 6 | 30 | 28 | 29 | -13 | -14 |
| 24.8 | 41 | 0 | 40 | 1 | -40 | -1 |
| 26.0 | 35 | 25 | 58 | -38 | -45 | 29 |
| 26.8 | 21 | 7 | 19 | -11 | 20 | -12 |
| 27.2 | 0 | 57 | 101 | -76 | 1 | -1 |
| 28.0 | 21 | 20 | 100 | 45 | 46 | 21 |
| 31.0 | 195 | 35 | 30 | -33 | 77 | -83 |
| 32.9 | 1 | 2 | 10 | -5 | -3 | 1 |
| 34.1 | 18 | 49 | 57 | -53 | -32 | 29 |
| 35.0 | 29 | 37 | 96 | -60 | 52 | -33 |
| 35.8 | 3 | 25 | 99 | -50 | -16 | 8 |
| 36.1 | 48 | 0 | 10 | 2 | -22 | -4 |
| 39.1 | 21 | 8 | 2 | 4 | -7 | -13 |
| 40.0 | 20 | 38 | 1 | -7 | 5 | -27 |
| 41.1 | 37 | 25 | 15 | -19 | 23 | -30 |
| 42.9 | 26 | 10 | 53 | 24 | 37 | 16 |
| 44.0 | 10 | 186 | 36 | 82 | -19 | -44 |
| 44.7 | 21 | 34 | 27 | -30 | -24 | 27 |
| 45.3 | 15 | 82 | 1 | 7 | -3 | -35 |
| 46.0 | 15 | 32 | 16 | -22 | -15 | 22 |
| 48.1 | 71 | 14 | 23 | -18 | 40 | -32 |
| 48.9 | 40 | 64 | 24 | 39 | 31 | 50 |
| 49.7 | 29 | 0 | 3 | 1 | 9 | 2 |
| 51.4 | 71 | 61 | 4 | -16 | 17 | -66 |
| 53.2 | 1 | 1 | 10 | 3 | -4 | -1 |
| 54.3 | 116 | 98 | 9 | 29 | 32 | 106 |
| 54.7 | 285 | 6 | 1 | -3 | 20 | -42 |
| 57.3 | 93 | 120 | 15 | -42 | 37 | -106 |
| 57.9 | 188 | 211 | 30 | -80 | 76 | -199 |
| 58.9 | 141 | 32 | 203 | -81 | -169 | 67 |
| 60.2 | 5 | 181 | 90 | 127 | 21 | 30 |
| 61.4 | 166 | 1 | 229 | -14 | -195 | 12 |
| 62.5 | 65 | 1 | 100 | -8 | -81 | 7 |
| 63.2 | 52 | 0 | 385 | 3 | 141 | 1 |
| 64.4 | 7 | 11 | 2 | 4 | 3 | 9 |
| 67.2 | 71 | 0 | 194 | -4 | -118 | 2 |
| 67.9 | 78 | 467 | 92 | 208 | -85 | -191 |
| 71.2 | 3 | 96 | 741 | -266 | -49 | 18 |
| 71.7 | 56 | 36 | 311 | 106 | 132 | 45 |
| 72.4 | 60 | 5 | 12 | -8 | 27 | -18 |
| 75.1 | 4 | 133 | 145 | -139 | 25 | -24 |
| 77.8 | 1065 | 213 | 92 | -140 | -314 | 476 |
| 79.1 | 153 | 232 | 71 | 128 | -104 | -188 |
| 80.2 | 92 | 288 | 0 | 6 | 4 | 163 |
| 81.9 | 294 | 114 | 911 | 323 | -517 | -183 |
| 84.0 | 44 | 271 | 256 | 264 | -106 | -109 |
| 85.1 | 115 | 186 | 172 | 179 | 141 | 146 |
| 86.3 | 3 | 26 | 190 | 70 | -22 | -8 |
| 87.4 | 158 | 68 | 78 | 73 | -111 | -104 |
| 89.8 | 233 | 21 | 172 | 59 | 200 | 69 |
| 90.0 | 4 | 27 | 10 | -16 | 6 | -10 |
| 91.1 | 166 | 1 | 8 | 3 | -37 | -16 |
| 92.3 | 30 | 120 | 73 | 93 | -47 | -60 |
| 94.7 | 83 | 24 | 34 | 29 | -53 | -45 |
| 97.2 | 89 | 128 | 1014 | -360 | -301 | 107 |
| 98.0 | 1 | 160 | 212 | -184 | 13 | -11 |
| 101.6 | 527 | 37 | 7 | 16 | -60 | -140 |
| 102.3 | 8 | 347 | 1 | -22 | 3 | -54 |
| 106.4 | 258 | 3 | 249 | 26 | -253 | -27 |
| 107.4 | 257 | 171 | 46 | 88 | 108 | 210 |
| 108.7 | 574 | 1256 | 301 | 614 | 415 | 849 |
| 109.8 | 73 | 7 | 1683 | -105 | 350 | -22 |
| 111.0 | 160 | 60 | 28 | -41 | -66 | 98 |
| 112.3 | 5 | 22 | 8 | 14 | -6 | -10 |
| 114.0 | 1911 | 1811 | 746 | 1162 | 1194 | 1860 |
| 115.0 | 171 | 54 | 2369 | -358 | 637 | -96 |
| 118.1 | 1 | 888 | 654 | 762 | 28 | 32 |
| 119.8 | 123 | 303 | 0 | 6 | 4 | 193 |
| 121.2 | 60 | 963 | 657 | -795 | -199 | 241 |
| 122.0 | 991 | 325 | 158 | -226 | 395 | -568 |
| 125.7 | 270 | 3925 | 526 | 1436 | -377 | -1030 |
| 126.8 | 80 | 200 | 75 | 122 | -78 | -127 |
| 128.8 | 115 | 0 | 513 | 10 | -243 | -5 |
| 132.7 | 1452 | 1144 | 1 | 25 | -29 | -1289 |
| 133.6 | 131 | 1 | 1928 | -36 | 503 | -9 |
| 136.2 | 312 | 178 | 78 | 118 | -156 | -236 |
| 136.8 | 361 | 1394 | 18 | 159 | 81 | 709 |
| 138.4 | 44 | 1169 | 431 | -710 | -138 | 227 |
| 140.6 | 20 | 620 | 328 | -451 | -82 | 112 |
| 141.3 | 310 | 800 | 245 | 443 | -276 | -498 |
| 143.2 | 469 | 391 | 1143 | -668 | -732 | 428 |
| 146.6 | 1486 | 1 | 26 | -5 | -196 | 38 |
| 149.4 | 95 | 15 | 515 | -87 | -221 | 37 |
| 150.0 | 221 | 7 | 211 | 40 | 216 | 40 |
| 151.7 | 25 | 333 | 297 | -314 | 86 | -92 |
| 154.2 | 2 | 1428 | 134 | -438 | -15 | 50 |
| 162.0 | 1664 | 356 | 256 | 302 | 653 | 769 |
| 163.2 | 1227 | 79 | 459 | 190 | -750 | -311 |
| 203.1 | 0 | 2721 | 3 | 90 | 0 | 12 |
| 223.1 | 726 | 293 | 6070 | 1333 | 2099 | 461 |
| 227.5 | 164 | 11 | 1345 | 121 | -470 | -42 |
| 235.9 | 223 | 399 | 119 | -218 | -163 | 298 |
| 239.6 | 143 | 3243 | 890 | 1699 | 356 | 680 |
| 243.2 | 3471 | 93 | 86 | 89 | -547 | -567 |
| 244.7 | 338 | 11 | 481 | 73 | 404 | 61 |
| 253.5 | 3368 | 1392 | 1199 | -1292 | -2010 | 2165 |
| 256.5 | 5487 | 296 | 1435 | -651 | 2806 | -1274 |
| 264.8 | 2 | 128 | 151 | 139 | 17 | 15 |
| 271.1 | 1094 | 1673 | 117 | -442 | 358 | -1353 |
| 274.5 | 151 | 535 | 1041 | 746 | 396 | 284 |
| 276.0 | 211 | 5066 | 0 | 6 | -1 | -1033 |
| 277.5 | 0 | 368 | 9 | -58 | -1 | 9 |
| 278.3 | 885 | 269 | 89 | 155 | 281 | 488 |
| 298.3 | 10 | 981 | 32 | -178 | -18 | 98 |
| 302.8 | 314 | 1339 | 8 | -106 | 51 | -649 |
| 304.0 | 888 | 40 | 15 | -25 | -117 | 187 |
| 304.6 | 761 | 153 | 0 | 2 | 5 | 341 |
| 307.5 | 3 | 42 | 1 | -8 | 2 | -12 |
| 312.1 | 2306 | 544 | 1342 | 854 | -1759 | -1119 |
| 314.2 | 4 | 134 | 2039 | 524 | 84 | 22 |
| 316.1 | 17 | 377 | 204 | -277 | -58 | 79 |
| 318.7 | 335 | 67 | 10383 | -832 | -1866 | 150 |
| 319.9 | 2259 | 1576 | 46 | -270 | -323 | 1887 |
| 322.5 | 1610 | 899 | 1117 | -1002 | -1341 | 1203 |
| 325.7 | 2575 | 18 | 138 | -50 | -597 | 216 |
| 329.2 | 658 | 293 | 445 | 361 | -541 | -439 |
| 336.6 | 966 | 1 | 822 | 24 | 891 | 26 |
| 339.1 | 90 | 1583 | 1410 | -1494 | -357 | 378 |
| 341.1 | 1388 | 776 | 85 | -257 | 343 | -1038 |
| 351.0 | 1336 | 978 | 299 | -541 | 632 | -1143 |
| ε∞ | 2.948 | 2.870 | 2.902 | -0.030 | -0.030 | 0.011 |

Each line is a damped oscillator, which adds S/(ω₀² − ω² − iγω) to ε∞. A harmonic calculation gives no γ, so for drawing and tabulating the curves it is set to 3 cm⁻¹ plus 2% of ω₀, which is a setting and not a result. The peaks' heights rest on that, and their areas don't. With the complex index N = √ε, the reflectivity at normal incidence is |(N − 1)/(N + 1)|² and the absorption coefficient is 4πω Im N, with ω in cm⁻¹. Where a line is strong enough for its longitudinal frequency to lie well above it compared with the damping, the real part of the permittivity along its polarisation is negative over much of the range between the two, so light of that polarisation is strongly reflected there (a reststrahlen band), with a peak reflectivity that depends on the assumed damping. The permittivity has off-diagonal entries, which mix the polarisations, so these curves from its diagonal are approximate.

| cm⁻¹ | ε xx (real, imaginary) | ε yy (real, imaginary) | ε zz (real, imaginary) | Reflectivity along x, y, z (%) | Mean absorption (cm⁻¹) |
| --- | --- | --- | --- | --- | --- |
| 4 | 6.16, 0.04 | 6.01, 0.03 | 6.40, 0.03 | 18.1 17.7 18.8 | 0.334 |
| 8 | 6.31, 0.11 | 6.10, 0.06 | 6.52, 0.08 | 18.5 17.9 19.1 | 1.67 |
| 12 | 6.70, 0.33 | 6.29, 0.13 | 6.79, 0.21 | 19.6 18.5 19.8 | 6.56 |
| 16 | 6.41, 1.94 | 6.71, 0.37 | 6.88, 0.95 | 20.1 19.7 20.3 | 42.4 |
| 20 | 6.14, 1.20 | 7.00, 2.15 | 7.11, 1.09 | 18.6 21.7 21.0 | 71.0 |
| 24 | 5.73, 1.55 | 5.43, 1.36 | 7.09, 1.98 | 17.9 16.8 21.7 | 98.6 |
| 28 | 5.50, 1.34 | 5.06, 1.26 | 5.00, 2.77 | 17.0 15.7 18.4 | 136 |
| 32 | 4.61, 1.80 | 5.44, 0.87 | 5.46, 1.36 | 15.3 16.3 16.9 | 119 |
| 36 | 4.79, 1.09 | 5.28, 0.96 | 4.57, 1.91 | 14.6 16.0 15.4 | 135 |
| 40 | 5.16, 0.88 | 5.83, 1.01 | 5.09, 0.72 | 15.5 17.6 15.2 | 93.9 |
| 44 | 5.41, 0.89 | 5.64, 2.09 | 5.30, 0.98 | 16.3 18.5 16.0 | 154 |
| 48 | 5.72, 1.25 | 4.97, 1.20 | 5.52, 0.69 | 17.5 15.3 16.5 | 135 |
| 52 | 5.93, 1.60 | 5.35, 1.07 | 6.06, 0.58 | 18.5 16.3 18.0 | 147 |
| 56 | 5.01, 2.54 | 5.70, 1.63 | 6.94, 1.05 | 17.9 17.9 20.6 | 255 |
| 60 | 4.14, 2.05 | 4.59, 1.78 | 6.87, 2.64 | 14.6 15.2 22.1 | 350 |
| 64 | 4.08, 1.26 | 5.16, 0.98 | 5.23, 2.83 | 12.6 15.6 19.0 | 301 |
| 68 | 4.66, 1.11 | 5.13, 2.09 | 5.86, 2.63 | 14.2 17.2 19.9 | 353 |
| 72 | 5.32, 1.20 | 4.90, 1.31 | 4.17, 3.89 | 16.3 15.2 20.3 | 431 |
| 76 | 6.23, 2.57 | 5.50, 1.60 | 4.47, 1.93 | 20.6 17.4 15.2 | 411 |
| 80 | 3.45, 2.94 | 4.82, 2.41 | 5.57, 2.61 | 16.1 17.1 19.3 | 606 |
| 84 | 3.49, 1.71 | 4.35, 2.01 | 3.80, 3.16 | 12.0 15.1 17.4 | 588 |
| 88 | 3.94, 1.52 | 4.30, 1.13 | 3.76, 1.90 | 12.8 13.1 13.2 | 414 |
| 92 | 3.78, 1.32 | 4.95, 0.98 | 4.59, 1.53 | 11.8 15.0 14.7 | 350 |
| 96 | 4.37, 1.02 | 5.57, 1.11 | 5.37, 2.72 | 13.2 17.0 19.1 | 421 |
| 100 | 5.04, 1.45 | 5.93, 1.38 | 4.07, 1.93 | 15.9 18.2 14.1 | 447 |
| 104 | 5.00, 1.71 | 6.38, 1.77 | 5.73, 1.78 | 16.2 19.8 18.2 | 476 |
| 108 | 5.03, 2.87 | 6.88, 3.57 | 6.63, 4.10 | 18.7 23.6 24.2 | 923 |
| 112 | 4.75, 3.41 | 6.35, 3.89 | 4.79, 5.10 | 19.6 23.3 24.4 | 1188 |
| 116 | 2.32, 3.09 | 5.00, 4.38 | 1.59, 5.88 | 16.1 22.6 28.8 | 1598 |
| 120 | 3.31, 2.28 | 5.07, 4.98 | 1.40, 3.42 | 13.4 24.3 19.1 | 1345 |
| 124 | 2.73, 2.11 | 4.63, 6.34 | 1.91, 2.47 | 11.7 27.8 13.0 | 1376 |
| 128 | 3.31, 1.73 | 0.56, 5.04 | 2.38, 2.47 | 11.6 28.8 13.0 | 1441 |
| 132 | 3.56, 2.83 | 2.16, 3.78 | 2.83, 3.07 | 15.9 19.5 16.1 | 1422 |
| 136 | 2.44, 2.34 | 2.24, 4.57 | 1.43, 2.71 | 12.4 22.8 15.1 | 1586 |
| 140 | 2.76, 1.79 | 0.24, 4.41 | 1.77, 2.50 | 10.4 27.9 13.3 | 1621 |
| 144 | 2.84, 2.23 | -0.41, 2.37 | 0.97, 2.33 | 12.4 26.0 14.2 | 1620 |
| 148 | 1.76, 2.19 | 0.80, 1.34 | 1.36, 1.59 | 11.5 8.2 8.1 | 1206 |
| 152 | 1.95, 1.11 | 1.47, 1.90 | 1.10, 1.34 | 5.7 10.0 6.9 | 1039 |
| 156 | 2.78, 0.93 | 0.49, 1.63 | 1.40, 0.73 | 7.6 12.7 2.8 | 884 |
| 160 | 3.37, 2.00 | 0.99, 0.89 | 1.91, 0.72 | 12.6 3.9 3.9 | 799 |
| 164 | 1.22, 2.44 | 1.12, 0.66 | 1.66, 0.81 | 14.0 2.2 3.6 | 1012 |
| 168 | 1.25, 0.83 | 1.48, 0.34 | 1.82, 0.35 | 3.2 1.4 2.6 | 436 |
| 172 | 1.77, 0.38 | 1.81, 0.23 | 2.11, 0.21 | 2.5 2.3 3.5 | 217 |
| 176 | 2.12, 0.24 | 2.07, 0.19 | 2.34, 0.16 | 3.6 3.3 4.4 | 147 |
| 180 | 2.37, 0.17 | 2.29, 0.17 | 2.52, 0.14 | 4.6 4.2 5.2 | 117 |
| 184 | 2.56, 0.14 | 2.51, 0.17 | 2.69, 0.13 | 5.3 5.1 5.9 | 106 |
| 188 | 2.71, 0.12 | 2.72, 0.20 | 2.84, 0.12 | 6.0 6.1 6.5 | 105 |
| 192 | 2.85, 0.11 | 2.97, 0.27 | 2.99, 0.13 | 6.6 7.2 7.2 | 119 |
| 196 | 2.98, 0.11 | 3.30, 0.47 | 3.15, 0.14 | 7.1 8.6 7.8 | 164 |
| 200 | 3.11, 0.11 | 3.59, 1.16 | 3.32, 0.17 | 7.6 10.9 8.5 | 320 |
| 204 | 3.24, 0.12 | 2.30, 1.87 | 3.53, 0.22 | 8.2 10.0 9.4 | 571 |
| 208 | 3.37, 0.13 | 1.97, 0.75 | 3.79, 0.30 | 8.7 4.2 10.4 | 328 |
| 212 | 3.53, 0.17 | 2.34, 0.38 | 4.15, 0.48 | 9.3 4.7 11.9 | 253 |
| 216 | 3.71, 0.24 | 2.65, 0.29 | 4.69, 0.94 | 10.1 5.8 14.1 | 332 |
| 220 | 3.91, 0.44 | 2.90, 0.33 | 5.14, 2.41 | 10.9 6.9 17.9 | 669 |
| 224 | 3.78, 0.67 | 3.01, 0.42 | 2.68, 3.97 | 10.7 7.5 20.0 | 1238 |
| 228 | 3.84, 0.54 | 3.23, 0.41 | 1.38, 2.24 | 10.8 8.3 12.4 | 996 |
| 232 | 4.17, 0.56 | 3.58, 0.63 | 1.72, 1.10 | 12.0 9.9 5.2 | 685 |
| 236 | 4.56, 0.89 | 3.77, 1.33 | 2.26, 0.89 | 13.6 11.8 5.7 | 825 |
| 240 | 4.88, 1.67 | 2.75, 2.01 | 2.36, 1.00 | 15.8 11.4 6.3 | 1270 |
| 244 | 3.93, 2.54 | 2.27, 1.07 | 2.40, 0.86 | 15.6 6.3 6.0 | 1259 |
| 248 | 3.83, 1.99 | 2.68, 0.74 | 2.60, 0.75 | 13.7 6.7 6.4 | 984 |
| 252 | 4.18, 3.08 | 2.92, 1.00 | 2.81, 1.08 | 17.7 8.2 8.1 | 1390 |
| 256 | 2.16, 4.07 | 2.63, 0.96 | 2.29, 1.30 | 20.8 7.1 7.3 | 1944 |
| 260 | 0.80, 2.20 | 2.85, 0.68 | 2.05, 0.76 | 14.3 7.2 4.5 | 1456 |
| 264 | 1.40, 1.10 | 3.28, 0.76 | 2.31, 0.49 | 4.9 9.0 4.8 | 891 |
| 268 | 1.98, 0.92 | 3.69, 1.26 | 2.54, 0.44 | 4.9 11.4 5.6 | 877 |
| 272 | 2.06, 1.02 | 3.51, 2.26 | 2.69, 0.59 | 5.5 13.8 6.4 | 1254 |
| 276 | 2.08, 0.90 | 2.12, 3.01 | 2.49, 0.61 | 5.1 15.8 5.7 | 1600 |
| 280 | 2.01, 0.70 | 1.02, 1.68 | 2.54, 0.37 | 4.2 9.7 5.5 | 1228 |
| 284 | 2.22, 0.42 | 1.40, 0.81 | 2.74, 0.26 | 4.3 3.1 6.2 | 651 |
| 288 | 2.50, 0.33 | 1.83, 0.52 | 2.94, 0.24 | 5.3 3.0 7.0 | 439 |
| 292 | 2.76, 0.33 | 2.20, 0.49 | 3.15, 0.26 | 6.4 4.3 7.9 | 412 |
| 296 | 3.04, 0.43 | 2.45, 0.69 | 3.38, 0.32 | 7.6 5.7 8.8 | 529 |
| 300 | 3.30, 0.71 | 2.37, 0.93 | 3.65, 0.43 | 9.0 6.1 10.0 | 759 |
| 304 | 3.21, 1.13 | 2.12, 0.92 | 4.01, 0.66 | 9.5 5.3 11.5 | 999 |
| 308 | 3.12, 1.17 | 2.18, 0.69 | 4.47, 1.20 | 9.3 4.7 13.8 | 1081 |
| 312 | 3.03, 1.48 | 2.34, 0.74 | 4.62, 2.36 | 10.0 5.5 16.6 | 1553 |
| 316 | 2.94, 1.54 | 2.36, 0.89 | 3.81, 3.79 | 9.9 6.0 19.6 | 2123 |
| 320 | 2.70, 2.01 | 2.13, 1.09 | 1.34, 4.08 | 11.3 6.0 22.4 | 2886 |
| 324 | 2.01, 2.05 | 1.83, 0.84 | 0.45, 2.27 | 10.7 4.1 17.0 | 2609 |
| 328 | 1.50, 1.56 | 1.93, 0.57 | 0.82, 1.30 | 7.8 3.5 7.8 | 1893 |
| 332 | 1.58, 1.04 | 2.10, 0.50 | 1.22, 0.95 | 4.6 3.9 4.0 | 1347 |
| 336 | 1.77, 0.95 | 2.24, 0.65 | 1.43, 0.97 | 4.5 4.8 4.1 | 1333 |
| 340 | 1.70, 0.94 | 1.99, 0.84 | 1.25, 0.88 | 4.3 4.6 3.5 | 1442 |
| 344 | 1.62, 0.71 | 1.80, 0.59 | 1.29, 0.52 | 3.1 3.1 1.6 | 1028 |
| 348 | 1.75, 0.60 | 1.89, 0.46 | 1.48, 0.35 | 3.0 3.1 1.4 | 775 |
| 352 | 1.67, 0.56 | 1.83, 0.42 | 1.60, 0.28 | 2.6 2.8 1.6 | 706 |
| 356 | 1.67, 0.33 | 1.84, 0.24 | 1.70, 0.18 | 2.0 2.5 1.8 | 430 |
| 360 | 1.80, 0.20 | 1.93, 0.14 | 1.81, 0.13 | 2.2 2.7 2.2 | 262 |
| 364 | 1.91, 0.13 | 2.02, 0.10 | 1.90, 0.10 | 2.6 3.0 2.6 | 182 |
| 368 | 2.00, 0.10 | 2.08, 0.07 | 1.97, 0.08 | 3.0 3.3 2.9 | 138 |
| 372 | 2.08, 0.08 | 2.14, 0.06 | 2.04, 0.07 | 3.3 3.5 3.1 | 110 |
| 376 | 2.14, 0.06 | 2.18, 0.05 | 2.09, 0.06 | 3.5 3.7 3.3 | 91.7 |
| 380 | 2.19, 0.05 | 2.22, 0.04 | 2.14, 0.05 | 3.7 3.9 3.5 | 78.1 |
| 384 | 2.23, 0.05 | 2.25, 0.04 | 2.18, 0.04 | 3.9 4.0 3.7 | 67.9 |
| 388 | 2.27, 0.04 | 2.28, 0.03 | 2.22, 0.04 | 4.1 4.2 3.9 | 59.8 |
| 392 | 2.30, 0.04 | 2.31, 0.03 | 2.25, 0.03 | 4.2 4.3 4.0 | 53.4 |
| 396 | 2.33, 0.03 | 2.34, 0.02 | 2.28, 0.03 | 4.4 4.4 4.1 | 48.1 |
| 400 | 2.36, 0.03 | 2.36, 0.02 | 2.31, 0.03 | 4.5 4.5 4.2 | 43.7 |
| 404 | 2.39, 0.03 | 2.38, 0.02 | 2.33, 0.03 | 4.6 4.5 4.3 | 39.9 |
| 408 | 2.41, 0.02 | 2.40, 0.02 | 2.35, 0.02 | 4.7 4.6 4.4 | 36.8 |

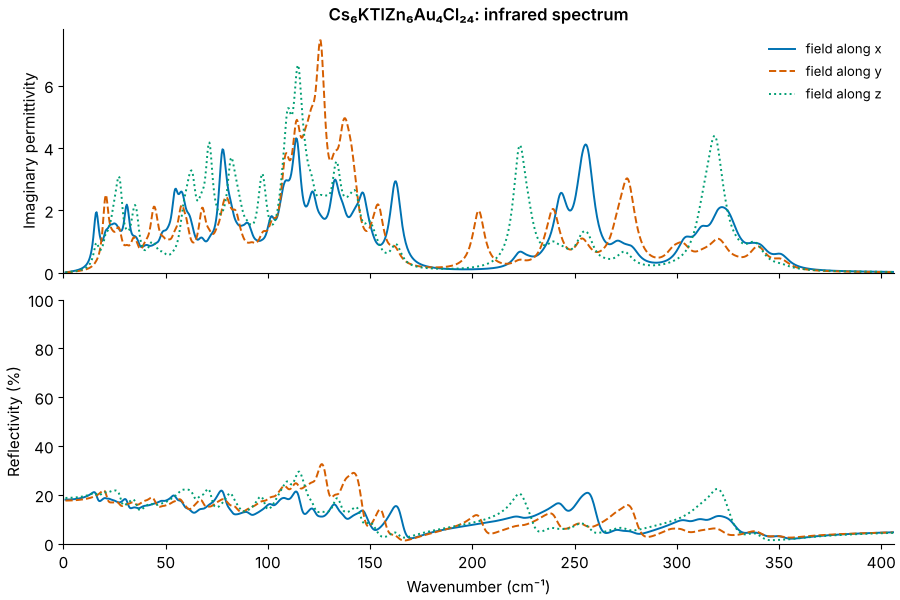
The imaginary permittivity (top) and the reflectivity at normal incidence (bottom) of polymorph F1 of Cs6KTlZn6Au4Cl24, for light polarised along each Cartesian axis. Each line has an assumed width of 3 cm⁻¹ plus 2% of its frequency.

Without damping, the widest bands of negative permittivity are 257–261 cm⁻¹ along x; 126–129 cm⁻¹ along y; 323–327 cm⁻¹ along z. The widest bands were found on a grid that stops at some weak modes' narrow breaks and steps over others; with no break under 0.5 cm⁻¹ ending one, the widest is 141–147 cm⁻¹ along y; only bands with an end that moves by over 3% are named, and only for this ordering.

## Error bars

The whole strength is 3764 ± 472 km/mol per formula unit. Worked out again, it changes by 471.2 with the Born charges raised by the program's estimate of their error.

The error bars are numerical, and rounded up. They leave out the functional's own error, which is usually the larger, and all effects of temperature.

## Limits

Widths are assumed. Overtones, combinations, free carriers and the shifts that a powder's grains cause are left out.
